# Absorption with the atoms in motion: Si3Sn2Se9O, polymorph F2

The nominal charges in Si3Sn2Se9O are Si +4, Sn +4, Se -2 and O -2.

## Absorption with the atoms in motion, of Si3Sn2Se9O in polymorph F2

Structure: F2-1 (C2), 60 atoms; these results are for that ordering alone

Displacing a supercell's atoms lets light drive transitions that the static crystal forbids, by momentum or by symmetry, and it shifts and smears the allowed ones. So the independent-particle spectrum of the main supercell of 60 atoms, from the calculation of the gap against temperature, is compared at rest and as displaced for 300 K. Each is VASP's, in r²SCAN+rVV10 at the held density, on a 4×3×2 mesh of 12 distinct wave vectors, with Gaussians of 0.1 eV. It is used up to 5.83 eV, within which the empty bands cover every transition. The density comes from one wave vector and the mesh need not have the crystal's symmetry, so directions that should be alike can differ a little.

### At rest

The least gap on the mesh is 1.8342 eV. VASP printed these diagonal components:

```
  frequency dependent IMAGINARY DIELECTRIC FUNCTION (independent particle, no local field effects) density-density
     E(ev)      X         Y         Z
    1.000000    0.000000    0.000000    0.000000
    1.100000    0.000000    0.000000    0.000000
    1.200000    0.000000    0.000000    0.000000
    1.300000    0.000000    0.000000    0.000000
    1.400000    0.000000    0.000000    0.000000
    1.500000    0.000000    0.000000    0.000000
    1.600000    0.000007    0.000054    0.000008
    1.700000    0.001163    0.006758    0.001048
    1.800000    0.033183    0.143654    0.028684
    1.900000    0.253131    0.722969    0.263051
    2.000000    0.787064    1.658218    0.995447
    2.100000    1.397116    2.521771    1.789610
    2.200000    2.315919    3.074516    2.363757
    2.300000    3.645691    3.674847    3.590869
    2.400000    4.771662    3.878220    4.813660
    2.500000    4.481209    4.041005    4.865753
    2.600000    3.996089    4.299182    4.625532
    2.700000    3.747617    4.292984    4.637584
    2.800000    3.440005    3.937945    4.397608
    2.900000    3.074869    3.188135    3.930867
    3.000000    2.977822    2.989504    3.728133
    3.100000    3.042377    2.862114    3.101205
    3.200000    2.952553    2.909970    2.707046
    3.300000    2.864199    3.102096    2.678363
    3.400000    3.273280    2.939407    3.215583
    3.500000    3.790031    3.033920    3.834095
    3.600000    4.494121    3.549414    4.685461
    3.700000    5.158748    4.406233    5.714278
    3.800000    5.819017    5.459553    6.226499
    3.900000    6.592327    6.141582    6.019997
    4.000000    6.945640    6.466232    6.380790
    4.100000    7.459951    6.735153    7.145971
    4.200000    7.602264    7.160957    7.750393
    4.300000    7.879549    7.176781    8.287425
    4.400000    8.309664    6.727053    8.283506
    4.500000    8.332098    6.422683    8.105442
    4.600000    8.371946    6.197252    8.355448
    4.700000    8.515319    6.283474    8.581190
    4.800000    8.668145    6.824057    8.643026
    4.900000    8.490862    7.127146    8.785985
    5.000000    8.669678    7.177045    9.089488
    5.100000    8.697623    7.211106    9.163044
    5.200000    8.819356    7.450057    8.997512
    5.300000    9.373067    7.660124    8.929274
    5.400000    9.622819    7.784890    9.231847
    5.500000    9.787243    7.861693    9.292090
    5.600000    9.912925    7.854166    9.453764
    5.700000    9.897515    7.485509    9.887996
    5.800000    9.683186    6.930805    9.693772
```

### At 300 K, pattern 1, forward

The least gap on the mesh is 1.6776 eV. VASP printed these diagonal components:

```
  frequency dependent IMAGINARY DIELECTRIC FUNCTION (independent particle, no local field effects) density-density
     E(ev)      X         Y         Z
    1.000000    0.000000    0.000000    0.000000
    1.100000    0.000000    0.000000    0.000000
    1.200000    0.000000    0.000000    0.000000
    1.300000    0.000000    0.000000    0.000000
    1.400000    0.000003    0.000006    0.000004
    1.500000    0.000530    0.001010    0.000783
    1.600000    0.017311    0.032583    0.023052
    1.700000    0.140564    0.301196    0.161035
    1.800000    0.490512    1.070355    0.550763
    1.900000    1.008520    2.011479    1.369249
    2.000000    1.808392    2.880754    2.280526
    2.100000    2.500635    3.294420    3.303375
    2.200000    3.135985    3.528138    4.137608
    2.300000    4.158162    3.969683    4.115204
    2.400000    4.530458    4.270562    4.315325
    2.500000    4.074921    4.170984    4.401334
    2.600000    3.975432    4.227790    4.577126
    2.700000    3.718545    3.874304    4.762856
    2.800000    3.321298    3.404165    4.275747
    2.900000    2.874393    3.092379    3.814005
    3.000000    2.821911    3.077421    3.734829
    3.100000    2.985770    3.114241    3.610305
    3.200000    3.067771    3.138519    3.602993
    3.300000    3.258360    3.255308    3.584926
    3.400000    3.888919    3.491450    4.070431
    3.500000    4.753620    4.013405    4.443839
    3.600000    5.054849    4.520155    4.864305
    3.700000    5.384703    4.844762    5.548017
    3.800000    6.061269    5.438902    6.300858
    3.900000    6.734179    6.108355    6.799257
    4.000000    7.345098    6.544443    6.998114
    4.100000    7.783304    6.681207    7.223691
    4.200000    7.946813    6.832986    7.250301
    4.300000    8.036725    6.577517    7.369155
    4.400000    7.970240    6.314596    7.829708
    4.500000    7.932027    6.095640    8.299247
    4.600000    8.438106    6.269244    8.599374
    4.700000    8.651794    6.533569    8.669240
    4.800000    8.452339    6.674406    8.707714
    4.900000    8.342708    6.755350    8.713861
    5.000000    8.600448    6.942905    8.686354
    5.100000    9.107939    7.114302    8.720934
    5.200000    9.281132    7.103162    8.740970
    5.300000    9.311551    7.287403    8.936789
    5.400000    9.420142    7.436930    9.072944
    5.500000    9.321213    7.423334    9.262754
    5.600000    9.264288    7.283507    9.328936
    5.700000    9.087360    7.025718    9.392032
    5.800000    9.040915    6.738746    9.237118
```

### At 300 K, pattern 1, reversed

The least gap on the mesh is 1.5806 eV. VASP printed these diagonal components:

```
  frequency dependent IMAGINARY DIELECTRIC FUNCTION (independent particle, no local field effects) density-density
     E(ev)      X         Y         Z
    1.000000    0.000000    0.000000    0.000000
    1.100000    0.000000    0.000000    0.000000
    1.200000    0.000000    0.000000    0.000000
    1.300000    0.000001    0.000002    0.000001
    1.400000    0.000186    0.000506    0.000396
    1.500000    0.010815    0.027506    0.025410
    1.600000    0.141260    0.331640    0.331824
    1.700000    0.661005    1.298781    1.265354
    1.800000    1.635452    2.467165    2.262210
    1.900000    2.913056    3.086025    2.988798
    2.000000    3.681042    3.280774    3.217258
    2.100000    3.836226    3.261718    3.258795
    2.200000    3.755756    3.220434    3.541772
    2.300000    3.365165    3.418995    3.948233
    2.400000    3.235410    3.728632    4.307405
    2.500000    3.309192    3.842500    4.650395
    2.600000    3.435940    3.699082    4.837772
    2.700000    3.536178    3.693447    4.399890
    2.800000    3.159120    3.637483    3.852444
    2.900000    3.193953    3.297869    3.613774
    3.000000    3.442489    3.292465    3.436760
    3.100000    3.481720    3.557369    3.762392
    3.200000    4.024521    3.895652    4.343556
    3.300000    4.687199    4.247261    4.727880
    3.400000    5.235978    4.626597    5.413326
    3.500000    5.909802    4.750705    5.777667
    3.600000    6.115589    4.827371    5.937437
    3.700000    6.161271    5.356373    6.434279
    3.800000    6.299086    5.834291    6.701812
    3.900000    6.910470    6.190159    6.710089
    4.000000    7.429332    6.660577    7.098791
    4.100000    7.458678    6.732056    7.456544
    4.200000    7.626693    6.651651    7.568876
    4.300000    7.683326    6.548865    7.958487
    4.400000    7.705940    6.629056    8.401660
    4.500000    8.093603    6.824801    8.259431
    4.600000    8.756973    6.810877    8.316173
    4.700000    8.742916    6.760975    8.512495
    4.800000    8.772765    7.097140    8.620084
    4.900000    8.914069    7.576222    8.778776
    5.000000    9.053311    7.626564    9.142426
    5.100000    8.988544    7.556288    9.398982
    5.200000    9.166109    7.587308    9.535396
    5.300000    9.240758    7.503275    9.369911
    5.400000    9.417864    7.385783    9.279407
    5.500000    9.621876    7.280161    9.389319
    5.600000    9.694960    7.032193    9.346997
    5.700000    9.305380    6.720899    8.956424
    5.800000    9.016745    6.336449    8.609655
```

### At 300 K, pattern 2, forward

The least gap on the mesh is 1.7194 eV. VASP printed these diagonal components:

```
  frequency dependent IMAGINARY DIELECTRIC FUNCTION (independent particle, no local field effects) density-density
     E(ev)      X         Y         Z
    1.000000    0.000000    0.000000    0.000000
    1.100000    0.000000    0.000000    0.000000
    1.200000    0.000000    0.000000    0.000000
    1.300000    0.000000    0.000000    0.000000
    1.400000    0.000000    0.000000    0.000000
    1.500000    0.000021    0.000067    0.000015
    1.600000    0.003439    0.009818    0.002251
    1.700000    0.096986    0.230287    0.062847
    1.800000    0.626228    1.120338    0.467066
    1.900000    1.492118    2.041002    1.353366
    2.000000    2.115990    2.602899    2.156991
    2.100000    2.484760    3.190288    3.014371
    2.200000    3.260799    3.488394    3.476317
    2.300000    3.725723    4.062879    4.018607
    2.400000    4.089986    4.045260    4.587465
    2.500000    4.562102    4.021835    4.243333
    2.600000    4.427916    4.055707    4.136261
    2.700000    3.933355    3.821187    4.172499
    2.800000    3.813746    3.607887    3.847001
    2.900000    3.825764    3.486282    3.411143
    3.000000    3.536430    3.496036    3.261154
    3.100000    3.407571    3.425450    3.107291
    3.200000    3.537385    3.381012    3.295955
    3.300000    4.082521    3.350903    3.621377
    3.400000    4.608577    3.654485    4.092818
    3.500000    4.910724    4.256651    4.717477
    3.600000    5.420832    4.802676    5.128476
    3.700000    5.855616    5.224641    5.240726
    3.800000    6.075355    5.476459    5.569606
    3.900000    6.540892    5.532890    6.154986
    4.000000    6.977731    6.086556    6.569472
    4.100000    7.204432    6.507413    6.749416
    4.200000    7.572488    6.600837    7.095635
    4.300000    7.579723    6.830572    7.676165
    4.400000    7.576256    6.834522    8.183761
    4.500000    7.852110    6.905535    8.302411
    4.600000    7.933653    6.864809    8.523420
    4.700000    8.289158    6.704622    8.801401
    4.800000    8.714504    6.767193    8.831914
    4.900000    8.701142    6.998070    8.662707
    5.000000    8.844289    7.067750    8.695175
    5.100000    8.967405    7.063543    9.019764
    5.200000    9.095553    7.269549    8.951356
    5.300000    9.116375    7.683843    8.901930
    5.400000    9.120253    7.720793    8.780348
    5.500000    9.214392    7.422158    8.965106
    5.600000    9.326417    7.210115    9.217060
    5.700000    9.327625    6.984556    9.272361
    5.800000    9.043954    6.455717    8.981806
```

### At 300 K, pattern 2, reversed

The least gap on the mesh is 1.4223 eV. VASP printed these diagonal components:

```
  frequency dependent IMAGINARY DIELECTRIC FUNCTION (independent particle, no local field effects) density-density
     E(ev)      X         Y         Z
    1.000000    0.000000    0.000000    0.000000
    1.100000    0.000000    0.000001    0.000001
    1.200000    0.000021    0.000220    0.000308
    1.300000    0.001884    0.012145    0.015907
    1.400000    0.042907    0.150384    0.158876
    1.500000    0.262217    0.617623    0.525351
    1.600000    0.650213    1.029895    1.000766
    1.700000    1.256562    1.581161    1.285367
    1.800000    2.095766    2.531481    1.779185
    1.900000    2.671721    3.148306    2.800038
    2.000000    2.732785    3.391383    3.061185
    2.100000    3.363891    3.904979    3.725574
    2.200000    4.092027    4.402168    4.540351
    2.300000    4.290299    4.416907    5.115402
    2.400000    4.310463    4.380559    5.279790
    2.500000    4.230175    3.987115    5.023319
    2.600000    3.978203    3.796928    4.954892
    2.700000    3.535730    3.475847    4.390588
    2.800000    3.168850    3.145149    3.747049
    2.900000    2.853480    2.851941    3.332303
    3.000000    2.893307    2.840331    3.093745
    3.100000    3.173192    3.284282    3.504932
    3.200000    3.689750    3.727480    4.300741
    3.300000    4.064241    3.914435    4.784332
    3.400000    4.503157    4.026648    5.672466
    3.500000    5.097413    4.298713    6.118949
    3.600000    5.731234    4.782614    6.025864
    3.700000    5.993234    5.493504    6.326650
    3.800000    6.374839    5.791327    6.464754
    3.900000    6.731423    6.058451    6.616050
    4.000000    7.034026    6.512890    6.947195
    4.100000    7.003729    6.668318    7.252855
    4.200000    7.346234    6.387334    7.304061
    4.300000    7.851653    6.394454    7.333117
    4.400000    7.922304    6.143384    7.550106
    4.500000    8.049846    6.134059    7.900878
    4.600000    8.080964    6.751896    8.289669
    4.700000    8.328133    6.716336    8.358237
    4.800000    8.708474    6.600011    8.571874
    4.900000    8.884758    6.954461    8.991298
    5.000000    9.070673    7.195561    9.126968
    5.100000    9.256511    7.426569    9.096809
    5.200000    9.233795    7.726363    9.224330
    5.300000    9.326658    7.468050    9.491272
    5.400000    9.492590    7.197921    9.235060
    5.500000    9.612287    7.189739    9.042881
    5.600000    9.333221    6.935758    9.160323
    5.700000    9.150130    6.534916    9.125121
    5.800000    8.937430    6.252299    9.015127
```

### The onset and the weight

VASP's data file has the same curves more finely. Averaged over the three directions, over steps of 0.02 eV, and over each pair of arrangements, they are:

```
E (eV), at rest, pattern 1, pattern 2
1.20 0.0000 0.0000 0.0001
1.22 0.0000 0.0000 0.0003
1.24 0.0000 0.0000 0.0006
1.26 0.0000 0.0000 0.0013
1.28 0.0000 0.0000 0.0026
1.30 0.0000 0.0000 0.0051
1.32 0.0000 0.0000 0.0092
1.34 0.0000 0.0000 0.0159
1.36 0.0000 0.0000 0.0258
1.38 0.0000 0.0001 0.0399
1.40 0.0000 0.0002 0.0590
1.42 0.0000 0.0005 0.0838
1.44 0.0000 0.0012 0.1144
1.46 0.0000 0.0027 0.1505
1.48 0.0000 0.0057 0.1909
1.50 0.0000 0.0113 0.2343
1.52 0.0000 0.0210 0.2787
1.54 0.0000 0.0370 0.3226
1.56 0.0000 0.0616 0.3653
1.58 0.0000 0.0975 0.4072
1.60 0.0000 0.1473 0.4496
1.62 0.0001 0.2127 0.4946
1.64 0.0002 0.2950 0.5448
1.66 0.0006 0.3942 0.6027
1.68 0.0014 0.5094 0.6711
1.70 0.0031 0.6387 0.7532
1.72 0.0066 0.7797 0.8520
1.74 0.0130 0.9298 0.9698
1.76 0.0241 1.0866 1.1078
1.78 0.0421 1.2482 1.2648
1.80 0.0693 1.4129 1.4372
1.82 0.1079 1.5793 1.6184
1.84 0.1603 1.7459 1.7993
1.86 0.2279 1.9112 1.9701
1.88 0.3123 2.0730 2.1219
1.90 0.4142 2.2290 2.2495
1.92 0.5338 2.3768 2.3530
1.94 0.6701 2.5145 2.4379
1.96 0.8207 2.6406 2.5137
1.98 0.9814 2.7549 2.5909
2.00 1.1469 2.8575 2.6778
2.02 1.3118 2.9492 2.7785
2.04 1.4717 3.0317 2.8930
2.06 1.6239 3.1066 3.0177
2.08 1.7673 3.1761 3.1483
2.10 1.9025 3.2424 3.2806
2.12 2.0318 3.3071 3.4115
2.14 2.1592 3.3708 3.5388
2.16 2.2900 3.4334 3.6602
2.18 2.4303 3.4943 3.7732
2.20 2.5860 3.5531 3.8760
2.22 2.7612 3.6099 3.9678
2.24 2.9576 3.6653 4.0504
2.26 3.1731 3.7199 4.1267
2.28 3.4025 3.7744 4.2001
2.30 3.6367 3.8292 4.2714
2.32 3.8647 3.8840 4.3380
2.34 4.0738 3.9374 4.3943
2.36 4.2522 3.9872 4.4335
2.38 4.3909 4.0305 4.4512
2.40 4.4851 4.0638 4.4479
2.42 4.5354 4.0848 4.4289
2.44 4.5479 4.0928 4.4025
2.46 4.5324 4.0904 4.3771
2.48 4.5006 4.0825 4.3577
2.50 4.4628 4.0753 4.3449
2.52 4.4257 4.0742 4.3351
2.54 4.3922 4.0815 4.3228
2.56 4.3621 4.0957 4.3024
2.58 4.3339 4.1123 4.2699
2.60 4.3071 4.1249 4.2242
2.62 4.2828 4.1280 4.1667
2.64 4.2629 4.1176 4.1006
2.66 4.2484 4.0921 4.0299
2.68 4.2376 4.0514 3.9583
2.70 4.2255 3.9968 3.8884
2.72 4.2048 3.9304 3.8209
2.74 4.1679 3.8551 3.7551
2.76 4.1092 3.7740 3.6895
2.78 4.0270 3.6907 3.6227
2.80 3.9243 3.6086 3.5550
2.82 3.8083 3.5310 3.4886
2.84 3.6886 3.4604 3.4269
2.86 3.5753 3.3996 3.3732
2.88 3.4771 3.3508 3.3290
2.90 3.3993 3.3153 3.2939
2.92 3.3431 3.2933 3.2654
2.94 3.3052 3.2837 3.2408
2.96 3.2790 3.2837 3.2187
2.98 3.2568 3.2904 3.1999
3.00 3.2313 3.3011 3.1875
3.02 3.1978 3.3146 3.1851
3.04 3.1550 3.3311 3.1961
3.06 3.1052 3.3527 3.2223
3.08 3.0526 3.3816 3.2635
3.10 3.0023 3.4192 3.3178
3.12 2.9582 3.4651 3.3819
3.14 2.9223 3.5172 3.4519
3.16 2.8944 3.5720 3.5232
3.18 2.8730 3.6265 3.5917
3.20 2.8568 3.6787 3.6551
3.22 2.8455 3.7289 3.7136
3.24 2.8401 3.7791 3.7700
3.26 2.8430 3.8323 3.8290
3.28 2.8566 3.8920 3.8949
3.30 2.8823 3.9609 3.9702
3.32 2.9198 4.0405 4.0547
3.34 2.9670 4.1314 4.1456
3.36 3.0213 4.2324 4.2394
3.38 3.0803 4.3413 4.3334
3.40 3.1430 4.4545 4.4263
3.42 3.2100 4.5677 4.5189
3.44 3.2827 4.6764 4.6124
3.46 3.3632 4.7765 4.7076
3.48 3.4529 4.8650 4.8040
3.50 3.5534 4.9408 4.8998
3.52 3.6658 5.0049 4.9924
3.54 3.7911 5.0605 5.0799
3.56 3.9298 5.1119 5.1619
3.58 4.0813 5.1638 5.2397
3.60 4.2435 5.2204 5.3153
3.62 4.4130 5.2846 5.3909
3.64 4.5859 5.3577 5.4674
3.66 4.7583 5.4393 5.5439
3.68 4.9277 5.5280 5.6185
3.70 5.0928 5.6218 5.6887
3.72 5.2535 5.7185 5.7526
3.74 5.4096 5.8164 5.8099
3.76 5.5602 5.9141 5.8618
3.78 5.7028 6.0108 5.9105
3.80 5.8341 6.1060 5.9589
3.82 5.9502 6.1997 6.0096
3.84 6.0487 6.2927 6.0651
3.86 6.1294 6.3857 6.1270
3.88 6.1950 6.4799 6.1963
3.90 6.2511 6.5755 6.2728
3.92 6.3048 6.6718 6.3554
3.94 6.3628 6.7669 6.4416
3.96 6.4302 6.8576 6.5281
3.98 6.5088 6.9402 6.6112
4.00 6.5981 7.0120 6.6873
4.02 6.6954 7.0717 6.7532
4.04 6.7980 7.1201 6.8068
4.06 6.9035 7.1597 6.8473
4.08 7.0095 7.1931 6.8764
4.10 7.1134 7.2224 6.8975
4.12 7.2114 7.2482 6.9159
4.14 7.3004 7.2703 6.9372
4.16 7.3780 7.2883 6.9660
4.18 7.4449 7.3022 7.0044
4.20 7.5043 7.3128 7.0514
4.22 7.5606 7.3212 7.1037
4.24 7.6171 7.3290 7.1562
4.26 7.6746 7.3375 7.2044
4.28 7.7308 7.3483 7.2451
4.30 7.7804 7.3626 7.2771
4.32 7.8171 7.3811 7.3013
4.34 7.8355 7.4035 7.3199
4.36 7.8328 7.4281 7.3356
4.38 7.8102 7.4527 7.3511
4.40 7.7730 7.4750 7.3686
4.42 7.7290 7.4941 7.3899
4.44 7.6869 7.5111 7.4158
4.46 7.6534 7.5291 7.4469
4.48 7.6315 7.5524 7.4832
4.50 7.6206 7.5849 7.5244
4.52 7.6178 7.6287 7.5691
4.54 7.6198 7.6832 7.6156
4.56 7.6244 7.7447 7.6612
4.58 7.6314 7.8073 7.7034
4.60 7.6419 7.8644 7.7404
4.62 7.6576 7.9106 7.7713
4.64 7.6799 7.9431 7.7971
4.66 7.7098 7.9626 7.8198
4.68 7.7478 7.9726 7.8422
4.70 7.7937 7.9786 7.8665
4.72 7.8463 7.9854 7.8944
4.74 7.9025 7.9964 7.9259
4.76 7.9577 8.0124 7.9603
4.78 8.0063 8.0322 7.9962
4.80 8.0443 8.0541 8.0323
4.82 8.0704 8.0767 8.0679
4.84 8.0869 8.0999 8.1026
4.86 8.0993 8.1243 8.1361
4.88 8.1138 8.1510 8.1682
4.90 8.1352 8.1803 8.1986
4.92 8.1653 8.2119 8.2271
4.94 8.2022 8.2448 8.2540
4.96 8.2420 8.2779 8.2801
4.98 8.2798 8.3104 8.3063
5.00 8.3115 8.3419 8.3335
5.02 8.3347 8.3726 8.3617
5.04 8.3491 8.4021 8.3906
5.06 8.3558 8.4304 8.4191
5.08 8.3575 8.4569 8.4464
5.10 8.3573 8.4810 8.4716
5.12 8.3585 8.5027 8.4949
5.14 8.3637 8.5222 8.5168
5.16 8.3752 8.5396 8.5382
5.18 8.3947 8.5552 8.5603
5.20 8.4229 8.5689 8.5835
5.22 8.4596 8.5803 8.6074
5.24 8.5037 8.5893 8.6301
5.26 8.5526 8.5962 8.6488
5.28 8.6035 8.6021 8.6608
5.30 8.6540 8.6084 8.6641
5.32 8.7027 8.6166 8.6583
5.34 8.7492 8.6274 8.6449
5.36 8.7943 8.6406 8.6269
5.38 8.8380 8.6549 8.6080
5.40 8.8796 8.6687 8.5915
5.42 8.9166 8.6810 8.5798
5.44 8.9460 8.6915 8.5736
5.46 8.9657 8.7007 8.5721
5.48 8.9760 8.7091 8.5732
5.50 8.9803 8.7163 8.5743
5.52 8.9841 8.7207 8.5732
5.54 8.9932 8.7196 8.5684
5.56 9.0115 8.7099 8.5594
5.58 9.0394 8.6895 8.5465
5.60 9.0736 8.6579 8.5303
5.62 9.1072 8.6165 8.5113
5.64 9.1318 8.5685 8.4896
5.66 9.1396 8.5171 8.4645
5.68 9.1256 8.4654 8.4347
5.70 9.0892 8.4147 8.3986
5.72 9.0342 8.3656 8.3552
5.74 8.9677 8.3172 8.3038
5.76 8.8979 8.2681 8.2452
5.78 8.8310 8.2171 8.1813
5.80 8.7696 8.1630 8.1144
```

Each is summed from zero, a row standing for 0.01 eV on either side, and the table gives the photon energy by which the area reaches each value. Areas are used since the mesh leaves spikes in the curve itself.

| Area under ε₂ from zero (eV) | Reached at rest by (eV) | At 300 K, pattern 1 (eV) | At 300 K, pattern 2 (eV) | Shift (meV) |
| --- | --- | --- | --- | --- |
| 0.01 | 1.856 | 1.621 | 1.469 | −311 ± 76 |
| 0.03 | 1.914 | 1.678 | 1.548 | −301 ± 65 |
| 0.1 | 2.001 | 1.766 | 1.688 | −274 ± 39 |
| 0.3 | 2.124 | 1.888 | 1.851 | −255 ± 18 |
| 1 | 2.355 | 2.134 | 2.116 | −230 ± 9 |
| 3 | 2.819 | 2.646 | 2.595 | −198 ± 25 |

The area in each window, in eV, shows how the motion changes the absorption there.

| Window (eV) | At rest | At 300 K |
| --- | --- | --- |
| 1.0 to 1.5 | 0.0000 | 0.0083 ± 0.0080 |
| 1.5 to 2.0 | 0.0993 | 0.6076 ± 0.0250 |
| 2.0 to 2.5 | 1.5499 | 1.8812 ± 0.0615 |
| 2.5 to 3.0 | 1.9698 | 1.8727 ± 0.0001 |
| 3.0 to 3.5 | 1.5224 | 1.9491 ± 0.0121 |
| 3.5 to 4.0 | 2.6501 | 2.9270 ± 0.0231 |
| 4.0 to 4.5 | 3.7320 | 3.6197 ± 0.0485 |
| 4.5 to 5.0 | 3.9568 | 3.9908 ± 0.0135 |
| 5.0 to 5.5 | 4.2971 | 4.2820 ± 0.0045 |

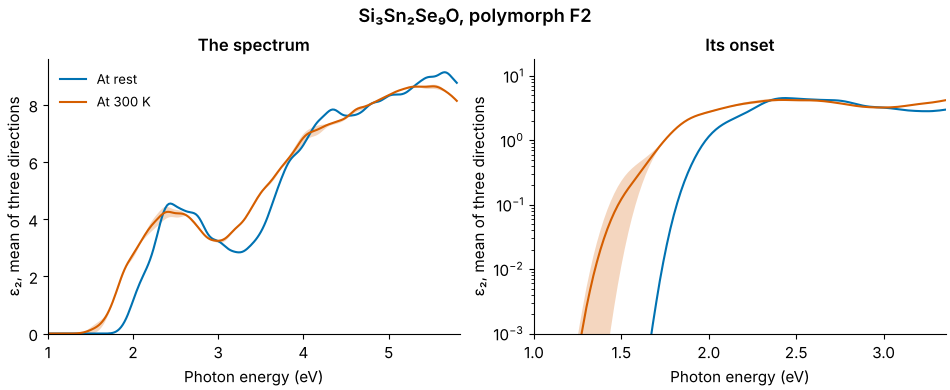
The imaginary part of the permittivity in a supercell of 60 atoms, at rest and displaced as at 300 K, on a linear and a logarithmic scale. The shading spans the two pairs of arrangements. Both curves have the same Gaussian smearing of 0.1 eV.

### Limits

The mesh's least gap at rest is 1.83 eV, against 1.81 eV at the wave vectors where the gap's shift was first followed,
  and 1.76 eV on a later band path. A mesh this coarse can leave false peaks in either curve, and no finer one was tried.

The smallest areas can follow the smearing's tail and each arrangement's outermost levels, whose least gaps on the mesh are 1.68, 1.58, 1.72 and 1.42 eV. Those depend on the supercell's size, so these shifts aren't the gap's.

These arrangements are among those used for the gap against temperature, so agreement with its shifts is no independent check.

Electrons and holes don't interact, the gap is that of r²SCAN+rVV10, and spin–orbit coupling, thermal expansion and polar waves longer than the supercell are left out.

The bars are half the difference between two pairs of arrangements, and at least one in the last digit. They cover sampling alone, and two pairs can agree by chance.

The displacements are those of PET-MAD's harmonic phonons, and DFT's restoring work on them is 1.01 times the harmonic one.

### Wall time and hardware

VASP, r²SCAN+rVV10, self-consistent density and optical spectrum of a supercell of 60 atoms: a median of 21 min of wall time each (15 to 45 over 5 runs, to the nearest minute), on 60 virtual x86-64 CPUs of shared hosts, with one rank on each or on every other one
